# The statistical mechanics of Cs2SrRhCl7

The nominal charges in Cs2SrRhCl7 are Cs +1, Sr +2, Rh +3 and Cl -1. This works out the orderings within each of its polymorphs, which polymorph is lowest at each temperature, and whether it would split into other compounds. These energies come from a learned interatomic potential, not from DFT, and are for static structures at zero pressure. Heights are in meV per atom above the lowest state that the search found. A structure is given by its space group, its conventional cell in Å and degrees, and one atom of each site, with its Wyckoff position and fractional coordinates. Wave vectors and meshes refer to the primitive cell that was calculated, which isn't always the one printed. An atom's neighbours are those within 1.2 times the distance of its nearest, with each distance scaled by the two atoms' covalent radii, and any within the sum of those radii.

## Exchanges

The energy in eV to exchange two atoms and relax, from the cheapest to the dearest exchange tried:
In S1, in a cell of 44 atoms: Sr with Rh, 2.39 to 3.38; Sr with Cs, 0.82 to 0.95; Rh with Cs, 3.55 to 6.79.
In S2, in a cell of 44 atoms: Sr with Rh, 2.31 to 4.08; Sr with Cs, 0.80 to 1.24; Rh with Cs, 3.29 to 7.22.
In S3, in a cell of 44 atoms: Sr with Rh, 1.70 to 5.25; Sr with Cs, 0.89 to 2.03; Rh with Cs, 1.72 to 7.36.
In S4, in a cell of 44 atoms: Sr with Rh, 2.07 to 3.15; Sr with Cs, 0.71 to 0.85; Rh with Cs, 3.94 to 5.98.
In S5, in a cell of 44 atoms: Sr with Rh, 1.77 to 3.29; Sr with Cs, 0.54 to 1.74; Rh with Cs, 4.29 to 6.38.
In S6, in a cell of 44 atoms: Sr with Rh, 2.01 to 2.83; Sr with Cs, 0.49 to 0.87; Rh with Cs, 1.77 to 6.66.
In S7, in a cell of 44 atoms: Sr with Rh, 1.83 to 2.78; Sr with Cs, 0.62 to 1.42; Rh with Cs, 2.87 to 7.09.
In S9, in a cell of 44 atoms: Sr with Rh, 2.20 to 2.57; Sr with Cs, 0.29 to 0.73; Rh with Cs, 3.45 to 6.48.

## Framework F1

Framework F1 was taken from state S5. In its cell of 44 atoms, Sr and Cs share sites, which gives 495 arrangements. With the shared sites taken as alike it has space group Pmc21, and 4 symmetry operations map the cell on itself. Symmetry leaves 255 distinct ones, and all were relaxed. In 152 the atoms left the framework as they relaxed.

At 300 K, kT = 0.02585 eV. For F1, the 10 largest terms g exp(−ΔE/kT), with ΔE in eV for the cell of 44 atoms above its lowest ordering, and g the number of arrangements that an ordering stands for:
1 × exp(−0.0000/0.02585) = 1
2 × exp(−0.5540/0.02585) = 9.884e-10
2 × exp(−0.7441/0.02585) = 6.313e-13
2 × exp(−1.0386/0.02585) = 7.128e-18
2 × exp(−1.0539/0.02585) = 3.942e-18
2 × exp(−1.0616/0.02585) = 2.927e-18
2 × exp(−1.0675/0.02585) = 2.33e-18
2 × exp(−1.0965/0.02585) = 7.603e-19
1 × exp(−1.1704/0.02585) = 2.182e-20
2 × exp(−1.2483/0.02585) = 2.138e-21
The other 245 orderings add 0.
Z = 1, so F = −kT ln Z = 0.0000 eV for the cell, or 0.00 meV/atom. The mean ΔE is 0.0000 eV, so S = ln Z + ⟨ΔE⟩/kT = 0.000 + 0.000 = 0.000 k for the cell, against ln 495 = 6.204 k for a random arrangement.

At 900 K, kT = 0.07756 eV. For F1, the 10 largest terms g exp(−ΔE/kT), with ΔE in eV for the cell of 44 atoms above its lowest ordering, and g the number of arrangements that an ordering stands for:
1 × exp(−0.0000/0.07756) = 1
2 × exp(−0.5540/0.07756) = 0.001581
2 × exp(−0.7441/0.07756) = 0.0001362
2 × exp(−1.0386/0.07756) = 3.055e-06
2 × exp(−1.0539/0.07756) = 2.508e-06
2 × exp(−1.0616/0.07756) = 2.271e-06
2 × exp(−1.0675/0.07756) = 2.104e-06
2 × exp(−1.0965/0.07756) = 1.449e-06
1 × exp(−1.1704/0.07756) = 2.794e-07
2 × exp(−1.2483/0.07756) = 2.045e-07
The other 245 orderings add 1.413e-07.
Z = 1.002, so F = −kT ln Z = -0.0001 eV for the cell, or 0.00 meV/atom. The mean ΔE is 0.0010 eV, so S = ln Z + ⟨ΔE⟩/kT = 0.002 + 0.013 = 0.014 k for the cell, against ln 495 = 6.204 k for a random arrangement.

For F1 against temperature: the mean energy and the free energy of the arrangements (meV/atom above the lowest state, without vibrations), their entropy and heat capacity (k per atom), the lowest ordering's share, and the Warren–Cowley parameters of nearest shared sites (Sr-Cs), which are negative where unlike neighbours are commoner than by chance. Where the atoms' sizes differ much, that shell can miss the longer bonds, and since the parameters are normalised by the overall composition they can then pass their usual bounds. An ordering's symmetry copies count as arrangements here. A random arrangement's entropy is 0.141 k per atom.
100 K: E +4.2, F +4.2, S 0.000, C 0.000, lowest 100%, α -0.69
200 K: E +4.2, F +4.2, S 0.000, C 0.000, lowest 100%, α -0.69
300 K: E +4.2, F +4.2, S 0.000, C 0.000, lowest 100%, α -0.69
450 K: E +4.2, F +4.2, S 0.000, C 0.000, lowest 100%, α -0.69
600 K: E +4.2, F +4.2, S 0.000, C 0.000, lowest 100%, α -0.69
750 K: E +4.2, F +4.2, S 0.000, C 0.001, lowest 100%, α -0.69
900 K: E +4.2, F +4.2, S 0.000, C 0.002, lowest 100%, α -0.69
1050 K: E +4.2, F +4.2, S 0.001, C 0.005, lowest 100%, α -0.69
1200 K: E +4.3, F +4.2, S 0.002, C 0.009, lowest 99%, α -0.69
1500 K: E +4.7, F +4.1, S 0.005, C 0.020, lowest 96%, α -0.68
1800 K: E +5.4, F +3.9, S 0.010, C 0.035, lowest 92%, α -0.67

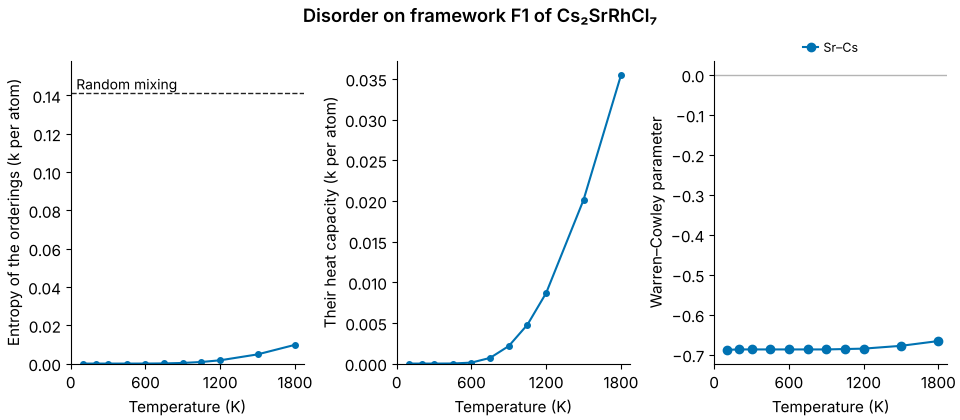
The orderings of framework F1 in equilibrium, without vibrations. Their entropy is 0.000 k per atom at 300 K and 0.000 at 900 K, against 0.141 for random mixing. A negative Warren–Cowley parameter means that unlike neighbours are commoner than by chance.

The lowest ordering of F1:
Pmc21; a 7.231, b 13.940, c 12.814, α 90.0, β 90.0, γ 90.0
Cs 2a 0.000 0.221 0.906
Cs 2b 0.500 0.210 0.189
Cs 2a 0.000 0.435 0.292
Cs 2b 0.500 0.858 0.150
Sr 2a 0.000 0.882 0.932
Sr 2b 0.500 0.409 0.530
Rh 2a 0.000 0.971 0.668
Rh 2b 0.500 0.393 0.847
Cl 2b 0.500 0.234 0.902
Cl 2a 0.000 0.803 0.689
Cl 4c 0.274 0.640 0.220
Cl 4c 0.238 0.017 0.291
Cl 4c 0.257 0.730 0.942
Cl 2a 0.000 0.862 0.155
Cl 2b 0.500 0.446 0.291
Cl 4c 0.731 0.572 0.473
Cl 4c 0.229 0.962 0.540
Cs has 9 to 12 Cl at 3.41–4.01 Å; Sr has 7 or 8 Cl at 2.83–3.31 Å; Rh has 6 Cl at 2.33–2.37 Å.
Volume 29.36 Å³/atom. Energy +4.2 meV/atom.

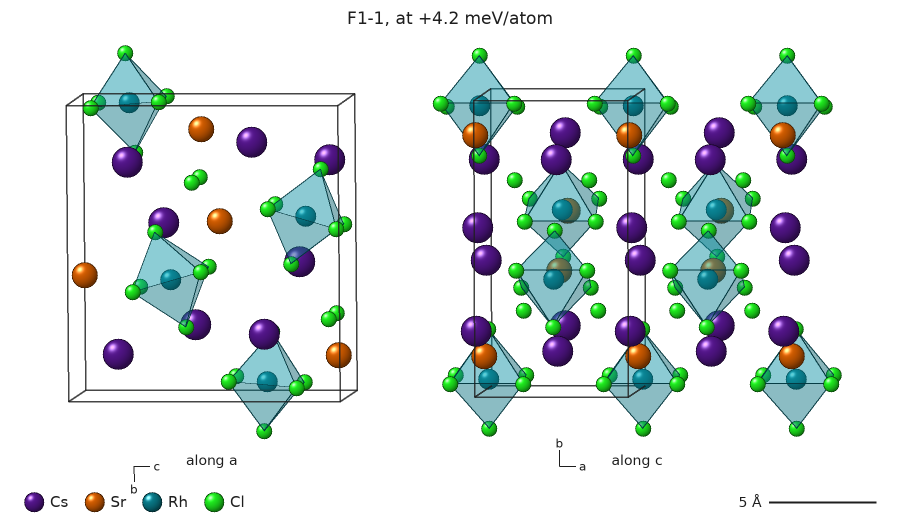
F1-1, at +4.2 meV/atom, seen along a (left) and along c (right), with its conventional cell outlined. Polyhedra are drawn round Rh, and the bonds of Cs and Sr are left out.

The special quasirandom structure of F1, relaxed:
P1; a 6.980, b 13.157, c 14.175, α 97.2, β 90.7, γ 90.6
Cs 0.027 0.968 0.213
Cs 0.531 0.044 0.448
Cs 0.028 0.421 0.194
Cs 0.522 0.149 0.757
Cs 0.518 0.699 0.208
Cs 0.531 0.164 0.107
Cs 0.514 0.662 0.883
Cs 0.002 0.743 0.460
Sr 0.488 0.517 0.605
Sr 0.995 0.440 0.866
Sr 0.046 0.903 0.786
Sr 0.045 0.303 0.484
Rh 0.015 0.678 0.039
Rh 0.504 0.810 0.634
Rh 0.522 0.364 0.376
Rh 0.024 0.157 0.932
Cl 0.487 0.875 0.792
Cl 0.020 0.690 0.207
Cl 0.022 0.132 0.764
Cl 0.537 0.428 0.232
Cl 0.287 0.247 0.316
Cl 0.254 0.290 0.933
Cl 0.785 0.803 0.045
Cl 0.740 0.691 0.665
Cl 0.027 0.091 0.473
Cl 0.128 0.424 0.667
Cl 0.527 0.958 0.230
Cl 0.635 0.431 0.762
Cl 0.030 0.175 0.097
Cl 0.500 0.299 0.525
Cl 0.508 0.749 0.469
Cl 0.011 0.670 0.872
Cl 0.765 0.478 0.445
Cl 0.270 0.929 0.608
Cl 0.245 0.545 0.027
Cl 0.801 0.024 0.926
Cl 0.757 0.925 0.621
Cl 0.780 0.545 0.031
Cl 0.263 0.036 0.930
Cl 0.274 0.481 0.424
Cl 0.780 0.278 0.938
Cl 0.761 0.248 0.329
Cl 0.253 0.696 0.659
Cl 0.247 0.804 0.043
Cs has 7 to 11 Cl at 3.16–4.04 Å (uncounted ones from 3.85); Sr has 7 or 8 Cl at 2.77–3.45 Å; Rh has 6 Cl at 2.30–2.39 Å.
Volume 29.35 Å³/atom. Energy +44.5 meV/atom.

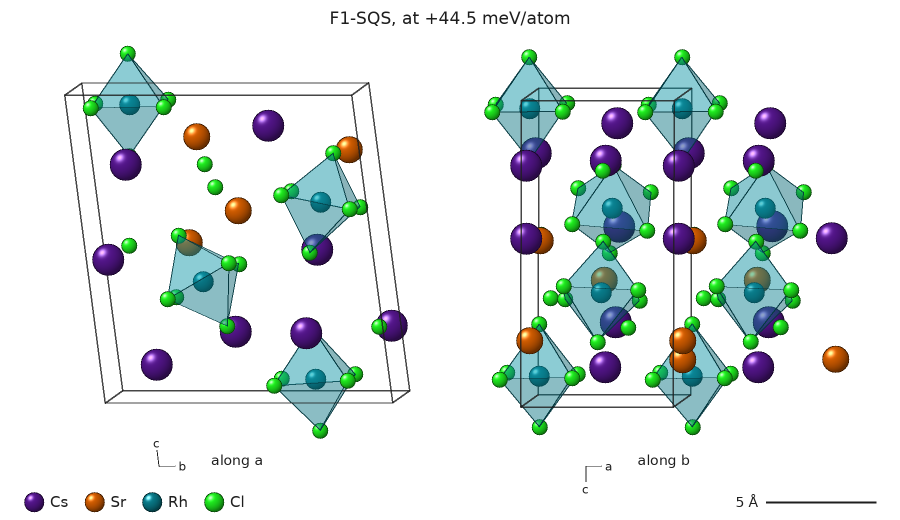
F1-SQS, at +44.5 meV/atom, seen along a (left) and along b (right), with its conventional cell outlined. Polyhedra are drawn round Rh, and the bonds of Cs and Sr are left out.

## Framework F2

Framework F2 was taken from state S6. In its cell of 44 atoms, Sr and Cs share sites, which gives 495 arrangements. With the shared sites taken as alike it has space group P1, and 1 symmetry operations map the cell on itself. Symmetry leaves 495 distinct ones, and all were relaxed. In 5 the atoms left the framework as they relaxed.

At 300 K, kT = 0.02585 eV. For F2, the 10 largest terms g exp(−ΔE/kT), with ΔE in eV for the cell of 44 atoms above its lowest ordering, and g the number of arrangements that an ordering stands for:
1 × exp(−0.0000/0.02585) = 1
1 × exp(−0.4936/0.02585) = 5.105e-09
1 × exp(−0.4980/0.02585) = 4.306e-09
1 × exp(−0.5148/0.02585) = 2.252e-09
1 × exp(−0.5151/0.02585) = 2.221e-09
1 × exp(−0.5398/0.02585) = 8.549e-10
1 × exp(−0.5419/0.02585) = 7.878e-10
1 × exp(−0.5440/0.02585) = 7.272e-10
1 × exp(−0.5448/0.02585) = 7.053e-10
1 × exp(−0.5490/0.02585) = 5.99e-10
The other 485 orderings add 9.999e-10.
Z = 1, so F = −kT ln Z = 0.0000 eV for the cell, or 0.00 meV/atom. The mean ΔE is 0.0000 eV, so S = ln Z + ⟨ΔE⟩/kT = 0.000 + 0.000 = 0.000 k for the cell, against ln 495 = 6.204 k for a random arrangement.

At 900 K, kT = 0.07756 eV. For F2, the 10 largest terms g exp(−ΔE/kT), with ΔE in eV for the cell of 44 atoms above its lowest ordering, and g the number of arrangements that an ordering stands for:
1 × exp(−0.0000/0.07756) = 1
1 × exp(−0.4936/0.07756) = 0.001722
1 × exp(−0.4980/0.07756) = 0.001627
1 × exp(−0.5148/0.07756) = 0.001311
1 × exp(−0.5151/0.07756) = 0.001305
1 × exp(−0.5398/0.07756) = 0.0009491
1 × exp(−0.5419/0.07756) = 0.0009236
1 × exp(−0.5440/0.07756) = 0.0008993
1 × exp(−0.5448/0.07756) = 0.0008901
1 × exp(−0.5490/0.07756) = 0.000843
The other 485 orderings add 0.006112.
Z = 1.017, so F = −kT ln Z = -0.0013 eV for the cell, or -0.03 meV/atom. The mean ΔE is 0.0093 eV, so S = ln Z + ⟨ΔE⟩/kT = 0.016 + 0.119 = 0.136 k for the cell, against ln 495 = 6.204 k for a random arrangement.

For F2 against temperature: the mean energy and the free energy of the arrangements (meV/atom above the lowest state, without vibrations), their entropy and heat capacity (k per atom), the lowest ordering's share, and the Warren–Cowley parameters of nearest shared sites (Sr-Cs), which are negative where unlike neighbours are commoner than by chance. Where the atoms' sizes differ much, that shell can miss the longer bonds, and since the parameters are normalised by the overall composition they can then pass their usual bounds. An ordering's symmetry copies count as arrangements here. A random arrangement's entropy is 0.141 k per atom.
100 K: E +7.2, F +7.2, S 0.000, C 0.000, lowest 100%, α -0.40
200 K: E +7.2, F +7.2, S 0.000, C 0.000, lowest 100%, α -0.40
300 K: E +7.2, F +7.2, S 0.000, C 0.000, lowest 100%, α -0.40
450 K: E +7.2, F +7.2, S 0.000, C 0.000, lowest 100%, α -0.40
600 K: E +7.2, F +7.2, S 0.000, C 0.001, lowest 100%, α -0.40
750 K: E +7.3, F +7.2, S 0.001, C 0.007, lowest 100%, α -0.40
900 K: E +7.5, F +7.2, S 0.003, C 0.020, lowest 98%, α -0.40
1050 K: E +7.8, F +7.1, S 0.008, C 0.042, lowest 95%, α -0.39
1200 K: E +8.6, F +7.0, S 0.015, C 0.071, lowest 90%, α -0.38
1500 K: E +11.1, F +6.3, S 0.037, C 0.120, lowest 74%, α -0.33
1800 K: E +14.5, F +5.1, S 0.060, C 0.132, lowest 54%, α -0.28

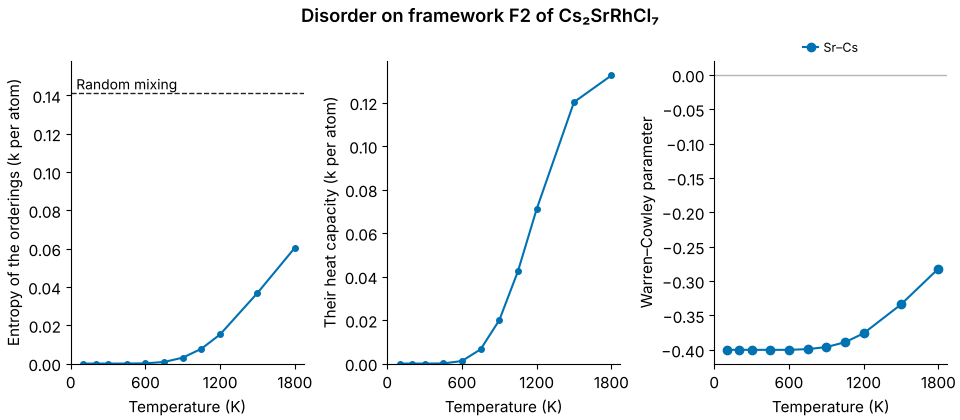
The orderings of framework F2 in equilibrium, without vibrations. Their entropy is 0.000 k per atom at 300 K and 0.003 at 900 K, against 0.141 for random mixing. A negative Warren–Cowley parameter means that unlike neighbours are commoner than by chance.

The lowest ordering of F2:
P1; a 7.153, b 13.479, c 13.561, α 103.7, β 92.8, γ 90.0
Cs 0.761 0.871 0.011
Cs 0.257 0.118 0.993
Cs 0.226 0.019 0.627
Cs 0.792 0.954 0.374
Cs 0.758 0.370 0.009
Cs 0.254 0.616 0.988
Cs 0.222 0.525 0.626
Cs 0.787 0.473 0.374
Sr 0.277 0.698 0.336
Sr 0.684 0.287 0.656
Sr 0.333 0.198 0.344
Sr 0.757 0.792 0.664
Rh 0.280 0.921 0.201
Rh 0.740 0.066 0.800
Rh 0.276 0.421 0.202
Rh 0.736 0.565 0.797
Cl 0.258 0.875 0.025
Cl 0.503 0.794 0.202
Cl 0.303 0.971 0.381
Cl 0.958 0.192 0.788
Cl 0.516 0.039 0.196
Cl 0.758 0.114 0.976
Cl 0.979 0.948 0.806
Cl 0.504 0.186 0.797
Cl 0.057 0.048 0.206
Cl 0.598 0.731 0.465
Cl 0.047 0.799 0.205
Cl 0.517 0.940 0.803
Cl 0.716 0.509 0.618
Cl 0.721 0.013 0.620
Cl 0.254 0.372 0.025
Cl 0.511 0.301 0.204
Cl 0.297 0.476 0.381
Cl 0.971 0.685 0.794
Cl 0.501 0.545 0.193
Cl 0.754 0.613 0.973
Cl 0.958 0.438 0.798
Cl 0.515 0.691 0.789
Cl 0.041 0.542 0.197
Cl 0.724 0.224 0.441
Cl 0.057 0.297 0.216
Cl 0.500 0.447 0.804
Cl 0.080 0.754 0.527
Cl 0.292 0.259 0.560
Cs has 9 or 12 Cl at 3.30–3.79 Å; Sr has 7 Cl at 2.78–3.23 Å; Rh has 6 Cl at 2.32–2.37 Å.
Volume 28.83 Å³/atom. Energy +7.2 meV/atom.

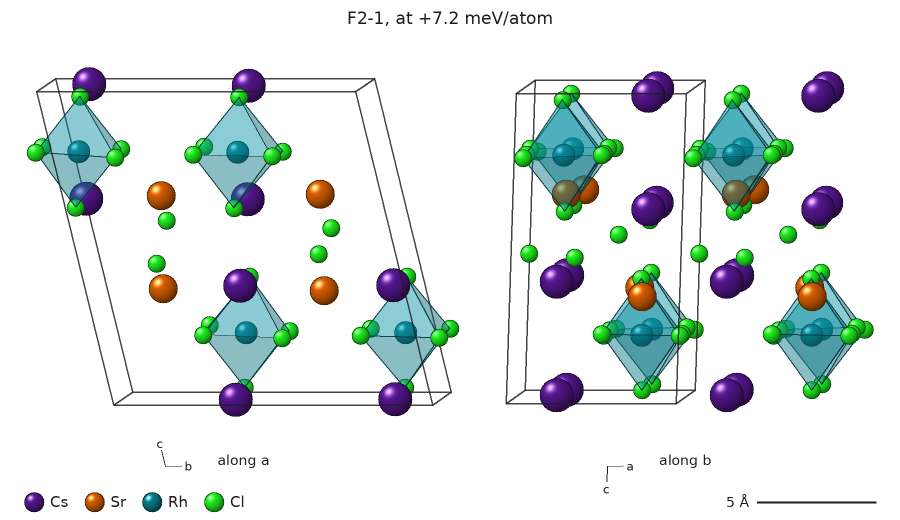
F2-1, at +7.2 meV/atom, seen along a (left) and along b (right), with its conventional cell outlined. Polyhedra are drawn round Rh, and the bonds of Cs and Sr are left out.

The special quasirandom structure of F2, relaxed:
P1; a 6.863, b 13.624, c 13.932, α 77.3, β 89.2, γ 89.8
Cs 0.251 0.629 0.698
Cs 0.750 0.357 0.291
Cs 0.246 0.649 0.189
Cs 0.252 0.998 0.126
Cs 0.257 0.376 0.047
Cs 0.744 0.006 0.360
Cs 0.256 0.365 0.536
Cs 0.746 0.640 0.458
Sr 0.792 0.339 0.809
Sr 0.773 0.022 0.877
Sr 0.719 0.680 0.928
Sr 0.223 0.989 0.596
Rh 0.243 0.822 0.887
Rh 0.757 0.182 0.069
Rh 0.245 0.816 0.415
Rh 0.762 0.181 0.600
Cl 0.212 0.992 0.826
Cl 0.484 0.821 0.769
Cl 0.278 0.645 0.944
Cl 0.991 0.186 0.187
Cl 0.495 0.849 0.990
Cl 0.754 0.007 0.104
Cl 0.999 0.175 0.950
Cl 0.516 0.187 0.187
Cl 0.994 0.830 0.002
Cl 0.726 0.554 0.782
Cl 0.994 0.799 0.783
Cl 0.522 0.179 0.950
Cl 0.752 0.361 0.556
Cl 0.760 0.360 0.018
Cl 0.243 0.991 0.379
Cl 0.487 0.813 0.297
Cl 0.246 0.636 0.453
Cl 0.008 0.194 0.708
Cl 0.480 0.826 0.533
Cl 0.783 0.008 0.656
Cl 0.995 0.168 0.479
Cl 0.541 0.187 0.725
Cl 0.005 0.823 0.536
Cl 0.744 0.587 0.126
Cl 0.007 0.813 0.298
Cl 0.505 0.157 0.498
Cl 0.196 0.393 0.790
Cl 0.249 0.409 0.290
Cs has 7 to 11 Cl at 3.21–3.87 Å; Sr has 7 or 9 Cl at 2.77–3.59 Å (uncounted ones from 3.48); Rh has 6 Cl at 2.31–2.40 Å.
Volume 28.88 Å³/atom. Energy +42.7 meV/atom.

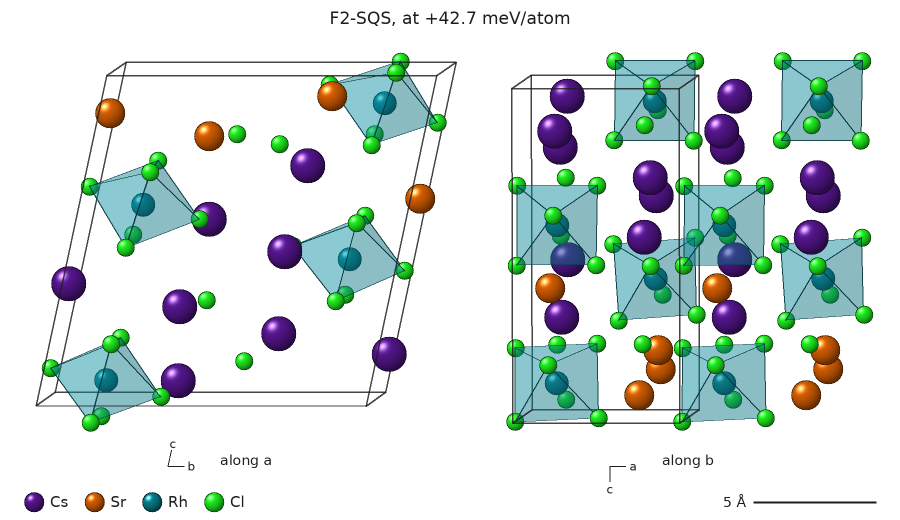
F2-SQS, at +42.7 meV/atom, seen along a (left) and along b (right), with its conventional cell outlined. Polyhedra are drawn round Rh, and the bonds of Cs and Sr are left out.

## Framework F3

Framework F3 was taken from state S9. In its cell of 44 atoms, Sr and Cs share sites, which gives 495 arrangements. With the shared sites taken as alike it has space group C2/m, and 4 symmetry operations map the cell on itself. Symmetry leaves 135 distinct ones, and all were relaxed. In 67 the atoms left the framework as they relaxed.

At 300 K, kT = 0.02585 eV. For F3, the 10 largest terms g exp(−ΔE/kT), with ΔE in eV for the cell of 44 atoms above its lowest ordering, and g the number of arrangements that an ordering stands for:
2 × exp(−0.0000/0.02585) = 2
1 × exp(−0.4643/0.02585) = 1.586e-08
1 × exp(−0.4659/0.02585) = 1.492e-08
4 × exp(−0.7029/0.02585) = 6.21e-12
4 × exp(−0.7564/0.02585) = 7.853e-13
4 × exp(−0.7657/0.02585) = 5.484e-13
4 × exp(−0.7672/0.02585) = 5.175e-13
4 × exp(−0.7725/0.02585) = 4.212e-13
4 × exp(−0.7726/0.02585) = 4.191e-13
4 × exp(−0.7742/0.02585) = 3.948e-13
The other 125 orderings add 1.205e-12.
Z = 2, so F = −kT ln Z = -0.0179 eV for the cell, or -0.41 meV/atom. The mean ΔE is 0.0000 eV, so S = ln Z + ⟨ΔE⟩/kT = 0.693 + 0.000 = 0.693 k for the cell, against ln 495 = 6.204 k for a random arrangement.

At 900 K, kT = 0.07756 eV. For F3, the 10 largest terms g exp(−ΔE/kT), with ΔE in eV for the cell of 44 atoms above its lowest ordering, and g the number of arrangements that an ordering stands for:
2 × exp(−0.0000/0.07756) = 2
1 × exp(−0.4643/0.07756) = 0.002512
1 × exp(−0.4659/0.07756) = 0.002462
4 × exp(−0.7029/0.07756) = 0.0004632
4 × exp(−0.7564/0.07756) = 0.0002325
4 × exp(−0.7657/0.07756) = 0.0002063
4 × exp(−0.7672/0.07756) = 0.0002023
4 × exp(−0.7725/0.07756) = 0.0001889
4 × exp(−0.7726/0.07756) = 0.0001886
4 × exp(−0.7742/0.07756) = 0.0001849
The other 125 orderings add 0.00151.
Z = 2.008, so F = −kT ln Z = -0.0541 eV for the cell, or -1.23 meV/atom. The mean ΔE is 0.0024 eV, so S = ln Z + ⟨ΔE⟩/kT = 0.697 + 0.031 = 0.728 k for the cell, against ln 495 = 6.204 k for a random arrangement.

For F3 against temperature: the mean energy and the free energy of the arrangements (meV/atom above the lowest state, without vibrations), their entropy and heat capacity (k per atom), the lowest ordering's share, and the Warren–Cowley parameters of nearest shared sites (Sr-Cs), which are negative where unlike neighbours are commoner than by chance. Where the atoms' sizes differ much, that shell can miss the longer bonds, and since the parameters are normalised by the overall composition they can then pass their usual bounds. An ordering's symmetry copies count as arrangements here. A random arrangement's entropy is 0.141 k per atom.
100 K: E +3.5, F +3.4, S 0.016, C 0.000, lowest 100%, α -0.04
200 K: E +3.5, F +3.3, S 0.016, C 0.000, lowest 100%, α -0.04
300 K: E +3.5, F +3.1, S 0.016, C 0.000, lowest 100%, α -0.04
450 K: E +3.5, F +2.9, S 0.016, C 0.000, lowest 100%, α -0.04
600 K: E +3.5, F +2.7, S 0.016, C 0.000, lowest 100%, α -0.04
750 K: E +3.5, F +2.5, S 0.016, C 0.002, lowest 100%, α -0.04
900 K: E +3.6, F +2.3, S 0.017, C 0.006, lowest 100%, α -0.04
1050 K: E +3.7, F +2.1, S 0.018, C 0.016, lowest 99%, α -0.04
1200 K: E +4.1, F +1.8, S 0.021, C 0.035, lowest 97%, α -0.04; 1.1% has left the framework
1500 K: E +5.7, F +1.1, S 0.036, C 0.096, lowest 88%, α -0.04; 4.0% has left the framework
1800 K: E +8.9, F -0.1, S 0.058, C 0.145, lowest 72%, α -0.04; 9.3% has left the framework

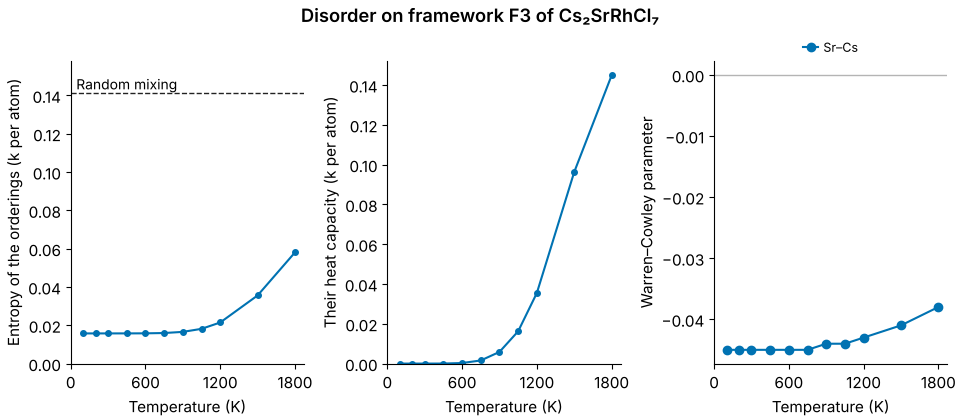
The orderings of framework F3 in equilibrium, without vibrations. Their entropy is 0.016 k per atom at 300 K and 0.017 at 900 K, against 0.141 for random mixing. A negative Warren–Cowley parameter means that unlike neighbours are commoner than by chance.

The lowest ordering of F3:
P-1; a 6.748, b 7.165, c 13.510, α 96.3, β 103.5, γ 90.4
Cs 2i 0.443 0.819 0.376
Cs 2i 0.747 0.246 0.990
Sr 2i 0.906 0.348 0.341
Rh 2i 0.643 0.707 0.797
Cl 2i 0.597 0.525 0.193
Cl 2i 0.534 0.661 0.615
Cl 2i 0.739 0.753 0.974
Cl 2i 0.029 0.272 0.549
Cl 2i 0.111 0.523 0.203
Cl 2i 0.889 0.930 0.784
Cl 2i 0.396 0.934 0.796
Cs has 9 or 12 Cl at 3.37–3.78 Å; Sr has 7 Cl at 2.86–3.17 Å; Rh has 6 Cl at 2.32–2.37 Å.
Volume 28.68 Å³/atom. Energy +3.5 meV/atom.

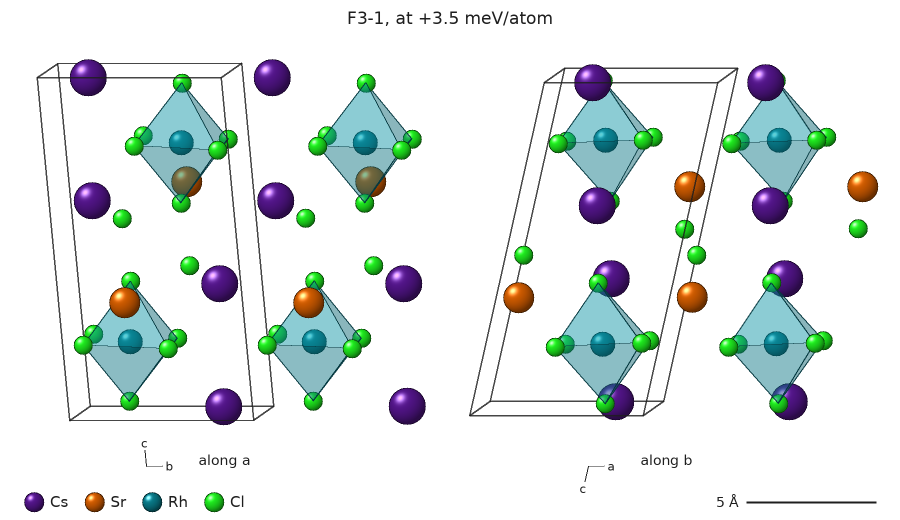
F3-1, at +3.5 meV/atom, seen along a (left) and along b (right), with its conventional cell outlined. Polyhedra are drawn round Rh, and the bonds of Cs and Sr are left out.

The special quasirandom structure of F3, relaxed:
P1; a 9.614, b 9.715, c 13.781, α 80.5, β 80.0, γ 89.2
Cs 0.419 0.166 0.354
Cs 0.585 0.832 0.654
Cs 0.087 0.839 0.626
Cs 0.500 0.748 0.996
Cs 0.587 0.328 0.638
Cs 0.906 0.671 0.368
Cs 0.402 0.656 0.354
Cs 0.499 0.249 0.000
Sr 0.926 0.181 0.327
Sr 0.074 0.323 0.652
Sr 0.999 0.755 0.001
Sr 0.003 0.253 0.985
Rh 0.810 0.046 0.821
Rh 0.192 0.960 0.181
Rh 0.275 0.536 0.815
Rh 0.724 0.460 0.182
Cl 0.964 0.458 0.187
Cl 0.318 0.567 0.635
Cl 0.784 0.002 0.994
Cl 0.717 0.979 0.423
Cl 0.187 0.202 0.173
Cl 0.050 0.055 0.819
Cl 0.951 0.965 0.183
Cl 0.822 0.804 0.826
Cl 0.787 0.505 0.010
Cl 0.307 0.136 0.598
Cl 0.808 0.284 0.826
Cl 0.148 0.933 0.359
Cl 0.739 0.223 0.171
Cl 0.566 0.042 0.824
Cl 0.436 0.954 0.180
Cl 0.854 0.098 0.645
Cl 0.215 0.499 0.987
Cl 0.086 0.338 0.433
Cl 0.723 0.700 0.179
Cl 0.517 0.537 0.819
Cl 0.482 0.459 0.177
Cl 0.274 0.296 0.820
Cl 0.217 0.996 0.009
Cl 0.879 0.552 0.605
Cl 0.259 0.775 0.823
Cl 0.679 0.404 0.360
Cl 0.187 0.721 0.176
Cl 0.036 0.526 0.812
Cs has 7 to 12 Cl at 3.24–3.95 Å (uncounted ones from 4.02); Sr has 8 to 12 Cl at 2.83–3.66 Å; Rh has 6 Cl at 2.31–2.41 Å.
Volume 28.42 Å³/atom. Energy +32.1 meV/atom.

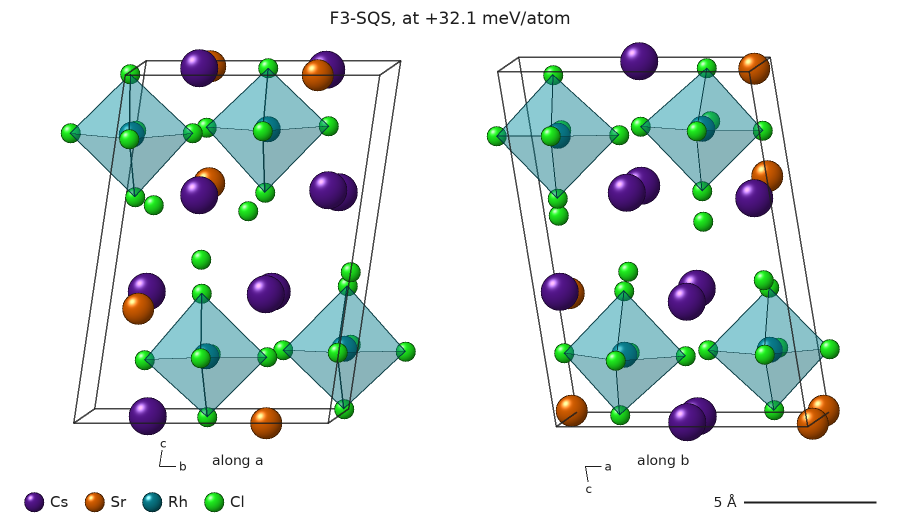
F3-SQS, at +32.1 meV/atom, seen along a (left) and along b (right), with its conventional cell outlined. Polyhedra are drawn round Rh, and the bonds of Cs and Sr are left out.

## Competing phases

65 phases of these elements were relaxed in the same potential. They are known or predicted structures, some with an element swapped. The lowest mixture of them with the composition Cs2SrRhCl7, by shares of the atoms, with formation energies in eV per atom:
0.6364 of Cs3Rh2Cl9 (P63/mmc), -1.4227
0.3636 of CsSr2Cl5 (P21/c), -2.6698
The mixture's formation energy is -1.8762 and that of the lowest state of Cs2SrRhCl7 is -1.8743 eV per atom, so the crystal lies 1.9 meV/atom above the mixture at 0 K, without zero-point energy. At 0 K in this potential, Cs2SrRhCl7 is unstable against decomposition into Cs3Rh2Cl9 and CsSr2Cl5. A competing phase that the list lacks would raise that height.

Other phases, with the space group that each started in, its formation energy in eV per atom and its height in meV per atom above that mixture's plane, which isn't unique, as the mixture has fewer phases than elements:
Cs3RhCl6 (P21/c) -1.663, 0
Rh (Fm-3m) 0.000, 0
CsSrCl3 (Pnma) -2.570, +11
Cs4SrCl6 (R-3c) -2.373, +13
CsSrCl3 (R3c) -2.567, +14
CsSrCl3 (P4/mbm) -2.566, +15
Rh (P63/mmc) 0.017, +17
CsSrCl3 (Cmcm) -2.562, +18
CsCl (Pm-3m) -2.205, +19
SrCl2 (Fm-3m) -2.795, +24
CsSr2Cl5 (Immm) -2.645, +25
CsCl (Fm-3m) -2.195, +29
SrCl2 (P4/n) -2.788, +30
SrCl2 (Pnma) -2.788, +30
Cs3Sr2Cl7 (I4/mmm) -2.490, +32
Cs4Sr3Cl10 (I4/mmm) -2.507, +32
Cs3RhCl6 (C2/m) -1.631, +32
Cs2SrCl4 (I4/mmm) -2.442, +36
Cs6SrCl8 (R-3) -2.306, +37
SrCl2 (Pbca) -2.780, +38
Rh (P63/mmc) 0.039, +39
Cs2Sr3Cl8 (C2/m) -2.574, +61
Cs2RhCl6 (Fm-3m) -1.337, +138
Sr6Cl13 (C2/c) -2.565, +163
Cs6Cl5 (C2/m) -1.967, +359
CsCl2 (C2/m) -1.447, +401
Cs5Cl4 (I4/m) -1.919, +430
Cs4Cl3 (R-3m) -1.859, +526
SrCl4 (P-1) -1.581, +549
CsCl3 (Pnma) -1.107, +553
CsCl4 (P21/c) -0.866, +681
CsCl5 (Cm) -0.726, +746
SrCl6 (Fddd) -1.019, +816
Cl2 (Cmce) 0.000, +1096
Cl2 (P42/ncm) 0.080, +1176
Cs2Cl (Cmcm) -1.396, +1204
SrRh3 (R-3m) -0.111, +1454
SrRh2 (Fd-3m) -0.219, +1869
Cs5Cl (C2/c) -0.667, +2308
Sr2Rh3 (Cmce) -0.166, +2340
SrRh (Cmcm) -0.128, +3004
Cs (Im-3m) 0.000, +3351
Cs (P63/mmc) 0.001, +3352
Cs (P63/mmc) 0.001, +3352
Cs (Pbcm) 0.001, +3353
Sr3Rh2 (Cmmm) -0.102, +3656
Sr8Rh5 (Pm-3m) -0.063, +3791
Sr2Rh (Pnma) -0.116, +4060
Sr2Rh (Fm-3m) -0.074, +4102
Sr5Rh2 (C2/c) -0.164, +4310
Sr3Rh (Pnma) -0.146, +4552
Sr3Rh (Cmcm) -0.142, +4556
Sr4Rh (Cmce) -0.117, +4894
Sr5Rh (Pnma) -0.104, +5116
Sr6Rh (Pnma) -0.106, +5263
Sr13Rh2 (P-1) -0.094, +5334
Sr (Fm-3m) 0.000, +6264
Sr (P63/mmc) 0.002, +6266
Sr (P63/mmc) 0.004, +6268
Sr (Im-3m) 0.014, +6278

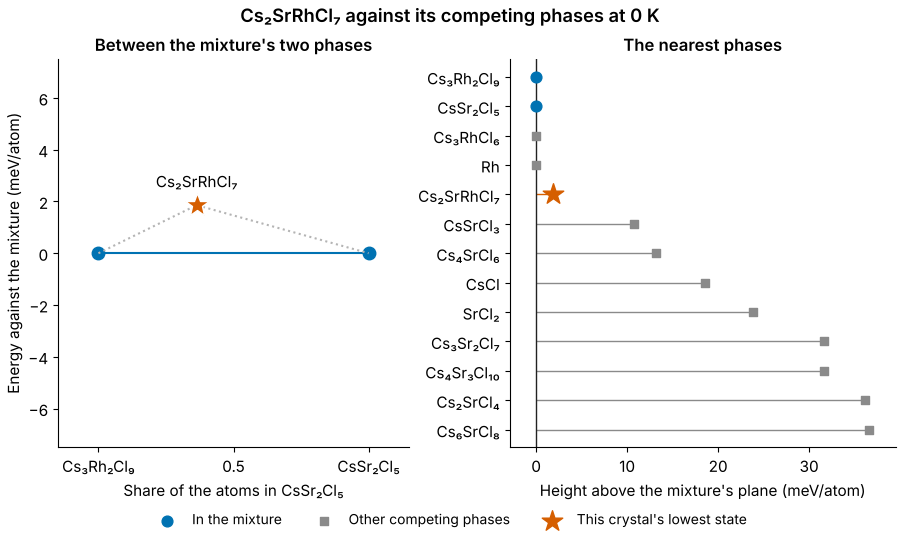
At 0 K the lowest state of Cs2SrRhCl7 lies 1.9 meV/atom above the lowest mixture of the competing phases that were tried, which by shares of the atoms is 64% Cs3Rh2Cl9 and 36% CsSr2Cl5. On the right, the lowest form of each nearby phase is set against a plane through the mixture's energies. With fewer phases than elements that plane isn't unique, so the other phases' heights depend on its choice.

